# Phonon polaritons: Ga2Sb5F21, polymorph S2

The nominal charges in Ga2Sb5F21 are Ga +3, Sb +3 and F -1.

The modes are from r²SCAN+rVV10, and the response to a field from r²SCAN, in our DFT code.

Light and a polar vibration of the same frequency mix into a phonon polariton. Its wave vector is k = 2πν√ε(ν), where ε(ν) is ε∞ plus each mode's S/(ν₀² − ν²). The strengths S follow from the Born charges and the modes, and are printed in the log of the infrared spectrum.

With ε∞ of 2.589, 2.744 and 2.784 along x, y and z, and without damping, these give the following. A dash marks a negative permittivity, at which no wave travels. Only the diagonal is used, which is approximate in a crystal of this low symmetry.

| cm⁻¹ | ε xx | ε yy | ε zz | k/2π along x, y, z's fields (cm⁻¹) |
| --- | --- | --- | --- | --- |
| 10.4 | 6.97 | 12.94 | 13.08 | 27 37 38 |
| 20.4 | 7.05 | 13.24 | 13.28 | 54 74 74 |
| 30.4 | 7.24 | 13.87 | 13.69 | 82 113 112 |
| 40.4 | 7.26 | 14.50 | 14.25 | 109 154 153 |
| 50.4 | 7.83 | 16.86 | 15.57 | 141 207 199 |
| 60.4 | 8.99 | 21.25 | 15.08 | 181 278 235 |
| 70.4 | 2.80 | -40.24 | 13.58 | 118 – 259 |
| 80.4 | 6.40 | 11.21 | 16.19 | 203 269 323 |
| 90.4 | 28.24 | 10.54 | 16.40 | 480 294 366 |
| 100.4 | 11.35 | 10.03 | 20.19 | 338 318 451 |
| 110.4 | 7.02 | 18.20 | 33.25 | 293 471 637 |
| 120.4 | 1.73 | 18.15 | 13.60 | 159 513 444 |
| 130.4 | 4.36 | 17.25 | 28.05 | 272 542 691 |
| 140.4 | 8.45 | 1.51 | 24.53 | 408 172 695 |
| 150.4 | 7.74 | 14.68 | 311.29 | 419 576 2654 |
| 160.4 | 5.29 | 10.46 | -13.11 | 369 519 – |
| 170.4 | 11.83 | 22.18 | 49.61 | 586 802 1200 |
| 180.4 | 11.37 | 245.66 | 110.88 | 608 2827 1900 |
| 190.4 | 9.92 | -16.50 | -0.01 | 600 – – |
| 200.4 | -4.99 | -53.04 | -15.78 | – – – |
| 210.4 | 35.12 | 41.17 | 12.09 | 1247 1350 732 |
| 220.4 | 10.33 | 4.21 | -4.54 | 708 452 – |
| 230.4 | 57.10 | 78.08 | 0.67 | 1741 2036 188 |
| 240.4 | -2.96 | -6.25 | -3.46 | – – – |
| 250.4 | 4.03 | -24.91 | -7.81 | 503 – – |
| 260.4 | 0.50 | -12.85 | 0.57 | 185 – 196 |
| 270.4 | 3.80 | -1.10 | -1.72 | 527 – – |
| 280.4 | 19.57 | 9.22 | 0.45 | 1241 851 188 |
| 290.4 | 7.67 | 9.75 | 6.25 | 804 907 726 |
| 300.4 | 30.23 | 0.98 | 269.67 | 1652 298 4933 |
| 310.4 | 2.63 | 9.84 | 0.68 | 504 974 255 |
| 320.4 | 2.16 | -1.73 | -2.18 | 471 – – |
| 330.4 | -11.17 | 1.50 | 0.41 | – 405 212 |
| 340.4 | -2.33 | 3.66 | 1.65 | – 651 437 |
| 350.4 | 1.62 | 7.22 | 1.66 | 446 942 451 |
| 360.4 | 2.62 | -5.49 | 2.64 | 583 – 586 |
| 370.4 | 3.37 | 2.43 | 3.72 | 680 577 714 |
| 380.4 | 3.49 | -6.14 | 1.35 | 710 – 442 |
| 390.4 | 4.77 | 2.60 | 4.72 | 852 630 848 |
| 400.4 | 6.64 | 7.67 | 7.55 | 1032 1109 1100 |
| 410.4 | 75.10 | 131.27 | 43.66 | 3557 4702 2712 |
| 420.4 | -2.20 | -2.95 | -10.77 | – – – |
| 430.4 | 3.67 | 2.04 | 0.57 | 825 615 324 |
| 440.4 | 0.70 | 2.29 | 1.93 | 368 666 612 |
| 450.4 | 6.37 | 11.89 | 13.29 | 1136 1553 1642 |
| 460.4 | 2.94 | 6.29 | -2.83 | 790 1154 – |
| 470.4 | 4.76 | -7.14 | -0.04 | 1027 – – |
| 480.4 | 98.09 | 19.40 | 2.90 | 4758 2116 818 |
| 490.4 | 2.66 | -1.75 | 10.28 | 800 – 1573 |
| 500.4 | 1.25 | -0.38 | -4.75 | 559 – – |
| 510.4 | 10.12 | 25.19 | 56.34 | 1624 2562 3831 |
| 520.4 | 7.36 | 0.23 | -1.88 | 1412 252 – |
| 530.4 | 30.71 | 1.61 | 4.30 | 2939 674 1100 |
| 540.4 | 46.81 | 161.76 | 175.48 | 3697 6873 7159 |
| 550.4 | -11.96 | -0.74 | -0.66 | – – – |
| 560.4 | -0.31 | 2.11 | 4.17 | – 813 1144 |
| 570.4 | -2.91 | -0.25 | -0.25 | – – – |
| 580.4 | -9.47 | -55.15 | -200.33 | – – – |
| 590.4 | -5.56 | -0.12 | -2.91 | – – – |
| 600.4 | -0.59 | 0.65 | 0.01 | – 485 50 |
| 610.4 | 0.00 | 1.04 | 0.80 | 13 623 547 |
| 620.4 | 0.20 | -0.68 | -2.90 | 276 – – |
| 630.4 | -0.53 | -0.38 | -0.89 | – – – |
| 640.4 | 0.43 | 0.74 | 0.40 | 418 549 403 |
| 650.4 | 0.67 | 0.96 | 0.69 | 532 637 542 |
| 660.4 | 0.84 | 1.10 | 0.88 | 604 692 619 |
| 670.4 | 0.97 | 1.21 | 1.02 | 660 736 676 |
| 680.4 | 1.08 | 1.29 | 1.13 | 708 774 724 |
| 690.4 | 1.18 | 1.37 | 1.23 | 749 808 765 |
| 700.4 | 1.26 | 1.44 | 1.31 | 787 839 802 |
| 710.4 | 1.34 | 1.50 | 1.39 | 821 869 836 |
| 720.4 | 1.40 | 1.55 | 1.45 | 854 897 868 |
| 730.4 | 1.46 | 1.60 | 1.51 | 884 924 898 |
| 740.4 | 1.52 | 1.65 | 1.57 | 912 950 927 |
| 750.4 | 1.57 | 1.69 | 1.62 | 940 975 955 |
| 760.4 | 1.61 | 1.73 | 1.66 | 966 1000 981 |
| 770.4 | 1.66 | 1.77 | 1.71 | 991 1024 1007 |
| 780.4 | 1.70 | 1.80 | 1.75 | 1016 1047 1032 |
| 790.4 | 1.73 | 1.83 | 1.79 | 1040 1070 1056 |

Where some of the whole tensor's principal values are negative and others positive the crystal is hyperbolic, and guides light on cones. These are the ranges over which the number of negative values stays the same, leaving out those narrower than 3 cm⁻¹:

| From (cm⁻¹) | To (cm⁻¹) | Signs |
| --- | --- | --- |
| 122 | 126 | one principal value negative |
| 135 | 141 | one principal value negative |
| 158 | 163 | one principal value negative |
| 172 | 177 | one principal value negative |
| 187 | 190 | two negative |
| 196 | 199 | two negative |
| 200 | 211 | two negative |
| 219 | 222 | one principal value negative |
| 222 | 225 | two negative |
| 225 | 231 | one principal value negative |
| 231 | 236 | one principal value negative |
| 238 | 245 | two negative |
| 261 | 265 | one principal value negative |
| 265 | 272 | two negative |
| 273 | 279 | one principal value negative |
| 281 | 289 | two negative |
| 293 | 297 | one principal value negative |
| 302 | 311 | one principal value negative |
| 313 | 316 | one principal value negative |
| 316 | 320 | two negative |
| 321 | 330 | one principal value negative |
| 337 | 343 | one principal value negative |
| 357 | 366 | one principal value negative |
| 379 | 386 | one principal value negative |
| 411 | 416 | one principal value negative |
| 416 | 427 | two negative |
| 427 | 436 | one principal value negative |
| 439 | 449 | one principal value negative |
| 454 | 464 | one principal value negative |
| 465 | 474 | one principal value negative |
| 476 | 481 | one principal value negative |
| 481 | 487 | two negative |
| 487 | 495 | one principal value negative |
| 496 | 511 | one principal value negative |
| 511 | 522 | two negative |
| 522 | 527 | one principal value negative |
| 527 | 530 | two negative |
| 535 | 540 | one principal value negative |
| 540 | 546 | two negative |
| 546 | 550 | all three negative |
| 550 | 562 | two negative |
| 562 | 566 | all three negative |
| 566 | 576 | two negative |
| 576 | 580 | one principal value negative |
| 583 | 590 | one principal value negative |
| 591 | 600 | two negative |
| 600 | 611 | one principal value negative |
| 619 | 628 | one principal value negative |
| 630 | 638 | one principal value negative |

A flat face binds a surface polariton near where ε rises through −1, and a small sphere resonates where it rises through −2. Taking each axis as if it were isotropic, and leaving out crossings that lie within 1 cm⁻¹ of a mode with strength along that axis:

| Axis | ε = −1 (cm⁻¹) | ε = −2 (cm⁻¹) |
| --- | --- | --- |
| x | 103, 120, 188, 198, 201, 212, 218, 224, 232, 242, 253, 267, 287, 295, 317, 342, 413, 421, 439, 456, 486, 498, 538, 560, 583, 596, 630 | 103, 119, 188, 198, 201, 212, 217, 224, 232, 241, 253, 267, 286, 294, 341, 413, 421, 439, 456, 485, 497, 538, 559, 575, 593 |
| y | 72, 84, 119, 125, 140, 154, 191, 198, 207, 219, 225, 233, 243, 254, 271, 284, 294, 315, 322, 364, 383, 415, 423, 438, 457, 474, 479, 492, 498, 517, 529, 536, 544, 549, 567, 582, 630 | 72, 84, 124, 139, 154, 191, 197, 207, 219, 225, 233, 242, 254, 268, 283, 293, 299, 314, 320, 363, 382, 415, 422, 438, 457, 473, 479, 490, 496, 515, 529, 535, 543, 547, 565 |
| z | 119, 137, 165, 176, 190, 209, 228, 243, 271, 275, 283, 299, 308, 323, 380, 428, 438, 462, 469, 503, 523, 537, 544, 549, 568, 585, 594, 621, 630 | 119, 137, 165, 176, 190, 209, 226, 242, 258, 270, 274, 299, 306, 321, 426, 438, 461, 468, 502, 520, 536, 543, 547, 566, 583, 592, 621, 629 |

With a break of under 0.5 cm⁻¹ taken as none, the widest band in which ε is under −1 is 562.4–579.5 cm⁻¹ along x, 480.7–492.4 cm⁻¹ along y and 193.0–209.3 cm⁻¹ along z. Such a band can end within 1 cm⁻¹ of a mode, and so at a crossing that the table leaves out.

Along z the end at 209.3 cm⁻¹ is only a weak mode's break. With breaks of under 2 cm⁻¹ passed over, as a little damping would close them, the band goes on to 228.2 cm⁻¹.

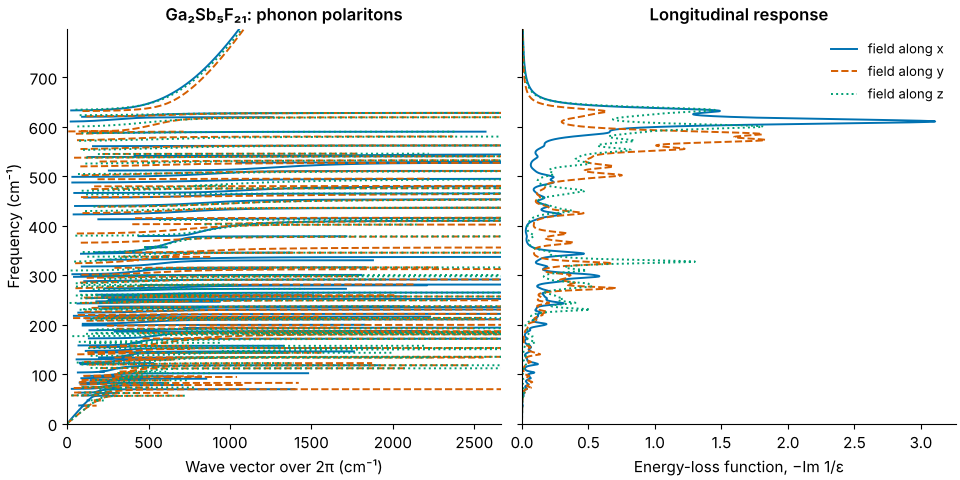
Left: the dispersion of light in polymorph S2 of Ga2Sb5F21, without damping, for a field along each Cartesian axis. No wave travels where a curve is missing. Right: the energy-loss function with the assumed widths, which peaks at the longitudinal frequencies.

The widest ranges over which it is hyperbolic without a break, on a grid with steps of 0.13 cm⁻¹, are 476–546, 566–611 and 411–449 cm⁻¹.
